# The orderings of Ba12Mg7Be2As6Cl24 on framework F2

The nominal charges in Ba12Mg7Be2As6Cl24 are Ba +2, Mg +2, Be +2, As -3 and Cl -1. This lists ways in which its elements can be arranged on one framework, each relaxed, atoms and cell together. These energies come from a learned interatomic potential, not from DFT, and are for static structures at zero pressure.

Framework F2 was taken from state S3. In its cell of 51 atoms, Be and Mg share sites, which gives 36 arrangements. With the shared sites taken as alike it has space group P1, and 1 symmetry operations map the cell on itself. Symmetry leaves 36 distinct ones, and all were relaxed.

The mean cell, in Å and degrees: a 7.140, b 11.836, c 17.378, α 83.3, β 85.7, γ 89.8
Its other atoms, in fractional coordinates:
Ba 0.621 0.178 0.922
Ba 0.568 0.932 0.184
Ba 0.635 0.823 0.779
Ba 0.066 0.057 0.379
Ba 0.595 0.561 0.047
Ba 0.088 0.248 0.114
Ba 0.562 0.313 0.310
Ba 0.172 0.118 0.732
Ba 0.105 0.862 0.986
Ba 0.136 0.484 0.851
Ba 0.042 0.609 0.255
Ba 0.733 0.371 0.638
As 0.943 0.867 0.534
As 0.459 0.708 0.520
As 0.449 0.383 0.492
As 0.503 0.045 0.456
As 0.957 0.559 0.476
As 0.019 0.193 0.557
Cl 0.802 0.840 0.319
Cl 0.704 0.614 0.695
Cl 0.830 0.743 0.118
Cl 0.857 0.371 0.981
Cl 0.870 0.680 0.905
Cl 0.327 0.742 0.120
Cl 0.273 0.872 0.693
Cl 0.260 0.821 0.321
Cl 0.829 0.434 0.171
Cl 0.815 0.127 0.244
Cl 0.363 0.370 0.983
Cl 0.388 0.990 0.863
Cl 0.885 0.987 0.850
Cl 0.324 0.439 0.179
Cl 0.594 0.099 0.671
Cl 0.334 0.133 0.239
Cl 0.046 0.333 0.342
Cl 0.140 0.510 0.677
Cl 0.340 0.053 0.052
Cl 0.372 0.680 0.906
Cl 0.904 0.291 0.794
Cl 0.848 0.052 0.050
Cl 0.414 0.306 0.786
Cl 0.598 0.580 0.305
The shared sites:
1 0.299 0.896 0.556
2 0.152 0.740 0.449
3 0.787 0.683 0.569
4 0.664 0.859 0.443
5 0.767 0.052 0.549
6 0.100 0.365 0.466
7 0.359 0.188 0.527
8 0.619 0.564 0.438
9 0.261 0.532 0.554

Each line gives the elements on the shared sites in that order, the space group before relaxing if it isn't P1, the number of arrangements that symmetry makes the same as this one, the relaxed volume in Å³/atom, and the energy in meV per atom above the lowest state of Ba12Mg7Be2As6Cl24 that the search found. 

Mg Mg Mg Mg Be Mg Be Mg Mg, ×1, 28.24, +14.3
Mg Mg Mg Mg Be Mg Mg Be Mg, ×1, 28.73, +27.3
Be Mg Mg Mg Be Mg Mg Mg Mg, ×1, 28.83, +30.1
Be Mg Mg Mg Mg Mg Be Mg Mg, ×1, 28.50, +18.5
Mg Mg Mg Mg Mg Mg Be Be Mg, ×1, 28.47, +15.0
Mg Mg Be Mg Mg Be Mg Mg Mg, ×1, 28.68, +29.8
Mg Be Mg Be Mg Mg Mg Mg Mg, ×1, 28.54, +29.0
Be Mg Mg Mg Mg Mg Mg Be Mg, ×1, 28.73, +35.8
Mg Mg Mg Be Mg Be Mg Mg Mg, ×1, 28.41, +24.5
Mg Be Mg Mg Mg Be Mg Mg Mg, ×1, 28.56, +31.2
Mg Mg Mg Mg Mg Mg Be Mg Be, ×1, 28.32, +12.5
Be Mg Mg Mg Mg Mg Mg Mg Be, ×1, 28.46, +32.6
Mg Be Be Mg Mg Mg Mg Mg Mg, ×1, 28.73, +33.2
Mg Mg Be Be Mg Mg Mg Mg Mg, ×1, 28.65, +27.1
Mg Mg Mg Mg Mg Mg Mg Be Be, ×1, 28.50, +25.4
Mg Mg Mg Mg Be Mg Mg Mg Be, ×1, 28.42, +25.1
Be Mg Be Mg Mg Mg Mg Mg Mg, ×1, 28.61, +31.3
Mg Mg Mg Mg Mg Be Be Mg Mg, ×1, 28.39, +6.9
Mg Be Mg Mg Mg Mg Mg Mg Be, ×1, 28.39, +29.3
Mg Mg Mg Be Mg Mg Mg Mg Be, ×1, 28.38, +28.9
Mg Mg Be Mg Mg Mg Mg Be Mg, ×1, 28.79, +28.7
Mg Mg Mg Mg Mg Be Mg Be Mg, ×1, 28.56, +25.3
Mg Mg Be Mg Mg Mg Be Mg Mg, ×1, 28.59, +14.4
Be Mg Mg Mg Mg Be Mg Mg Mg, ×1, 28.49, +31.7
Mg Mg Be Mg Be Mg Mg Mg Mg, ×1, 28.90, +29.8
Mg Mg Mg Mg Be Be Mg Mg Mg, ×1, 28.89, +26.8
Mg Be Mg Mg Be Mg Mg Mg Mg, ×1, 28.76, +32.1
Mg Mg Mg Be Be Mg Mg Mg Mg, ×1, 28.63, +25.1
Mg Mg Be Mg Mg Mg Mg Mg Be, ×1, 28.39, +26.2
Mg Mg Mg Be Mg Mg Mg Be Mg, ×1, 28.56, +26.4
Mg Be Mg Mg Mg Mg Mg Be Mg, ×1, 28.70, +30.7
Be Be Mg Mg Mg Mg Mg Mg Mg, ×1, 28.69, +36.7
Be Mg Mg Be Mg Mg Mg Mg Mg, ×1, 28.62, +32.9
Mg Mg Mg Be Mg Mg Be Mg Mg, ×1, 28.41, +14.6
Mg Be Mg Mg Mg Mg Be Mg Mg, ×1, 28.52, +15.7
Mg Mg Mg Mg Mg Be Mg Mg Be, ×1, 28.28, +22.4

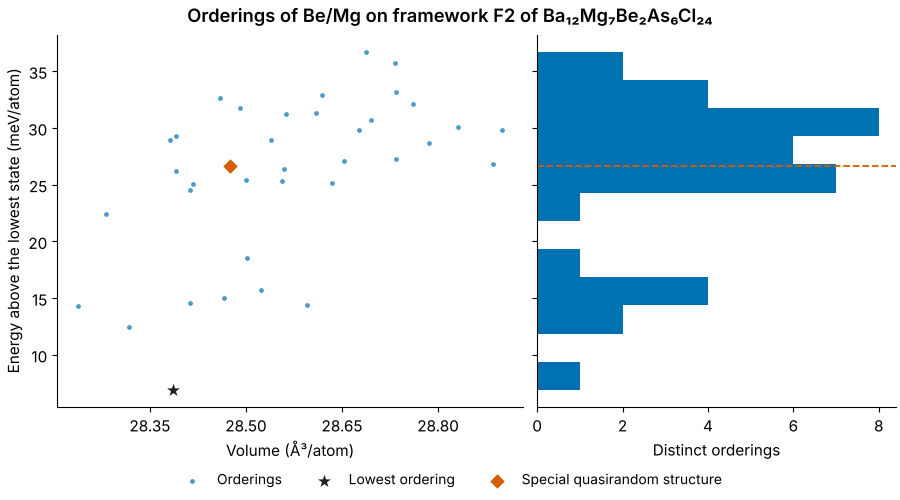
The 36 distinct orderings of Be/Mg in the 51-atom cell of framework F2 lie from +6.9 to +36.7 meV/atom once relaxed. The special quasirandom structure lies at +26.6. The mean over all arrangements is +25.8.
